# Inelastic neutron scattering: PtPb3Cl10, polymorph S1

The nominal charges in PtPb3Cl10 are Pt +4, Pb +2 and Cl -1.

The phonons here are calculated in the learned interatomic potential that was used for the structure search.

A neutron that creates a phonon loses that phonon's energy, so the scattering at each momentum transfer Q maps the spectrum. For one mode of angular frequency ω and eigenvector e, the strength is |Σ b·exp(−Q·U·Q/2)·(Q·e)/√m|²·(n + 1)·ħ/(2ω). Σ runs over the primitive cell's N atoms, b is the natural element's coherent scattering length in pymatgen's table, U the atom's mean square displacement, m its mass and n the mode's occupation. The dynamical matrix is taken at Q with the atoms' positions in its phases, so e already holds the phase factor through which the atoms interfere. S(Q, E) is the sum of the strengths in an energy bin, averaged over the directions of Q, and divided by N and by the bin's width. Modes under 0.1 THz are left out.

## Polymorph S1

The phonons are the learned potential's, from a supercell of 224 atoms. In each of 40 shells of Q, 0.25 1/Å thick, 100 vectors were drawn at random. The table gives S(Q, E) in thousandths of fm² per meV and atom, averaged over ranges of Q in 1/Å. Empty rows are skipped. Below the optical modes the scattering comes from few of the vectors, and is the least sure. Warming fills the low modes, but its thermal factor also weakens every one-phonon line, so the warm spectrum can lie under the cold one at high energies.

| Energy (meV) | 20 K, Q 0 to 2 | 20 K, Q 2 to 4 | 20 K, Q 4 to 6 | 20 K, Q 6 to 8 | 20 K, Q 8 to 10 | 300 K, Q 2 to 10 |
| --- | --- | --- | --- | --- | --- | --- |
| 0.0 to 1.1 | 2.4 | 69.1 | 185.0 | 403.3 | 828.8 | 1561.2 |
| 1.1 to 2.3 | 5.4 | 101.0 | 235.7 | 399.4 | 731.1 | 1215.2 |
| 2.3 to 3.4 | 10.5 | 176.6 | 450.8 | 749.7 | 1110.5 | 1637.1 |
| 3.4 to 4.6 | 14.5 | 193.7 | 509.0 | 949.3 | 1316.1 | 1522.9 |
| 4.6 to 5.7 | 14.7 | 191.7 | 461.5 | 790.5 | 1222.2 | 1179.5 |
| 5.7 to 6.9 | 14.4 | 151.2 | 384.5 | 651.8 | 996.6 | 842.7 |
| 6.9 to 8.0 | 18.1 | 164.9 | 412.7 | 705.5 | 991.9 | 756.7 |
| 8.0 to 9.1 | 17.6 | 146.5 | 371.2 | 664.2 | 905.1 | 598.5 |
| 9.1 to 10.3 | 8.6 | 73.2 | 181.9 | 316.0 | 490.1 | 292.0 |
| 10.3 to 11.4 | 0.7 | 5.8 | 12.8 | 23.6 | 34.2 | 21.0 |
| 11.4 to 12.6 | 7.9 | 65.3 | 157.5 | 301.3 | 406.8 | 235.5 |
| 12.6 to 13.7 | 11.9 | 89.4 | 221.7 | 388.3 | 571.9 | 277.3 |
| 13.7 to 14.9 | 11.2 | 83.2 | 204.2 | 395.6 | 562.4 | 261.6 |
| 14.9 to 16.0 | 9.6 | 77.7 | 186.0 | 335.6 | 483.7 | 225.3 |
| 16.0 to 17.1 | 10.6 | 73.2 | 189.5 | 305.7 | 478.5 | 208.9 |
| 17.1 to 18.3 | 12.8 | 96.8 | 243.8 | 408.7 | 597.0 | 253.0 |
| 18.3 to 19.4 | 10.9 | 64.9 | 178.7 | 310.4 | 452.4 | 168.1 |
| 19.4 to 20.6 | 14.4 | 81.0 | 212.9 | 370.0 | 525.6 | 194.8 |
| 20.6 to 21.7 | 13.4 | 84.8 | 207.3 | 374.8 | 535.0 | 199.7 |
| 21.7 to 22.8 | 16.1 | 105.4 | 267.5 | 477.2 | 671.4 | 256.3 |
| 22.8 to 24.0 | 14.2 | 83.4 | 222.8 | 374.8 | 551.3 | 196.2 |
| 24.0 to 25.1 | 9.3 | 56.6 | 135.8 | 243.2 | 351.7 | 124.0 |
| 25.1 to 26.3 | 6.4 | 37.8 | 83.4 | 163.9 | 236.1 | 78.8 |
| 26.3 to 27.4 | 7.7 | 37.4 | 99.8 | 169.3 | 241.3 | 82.4 |
| 27.4 to 28.6 | 5.3 | 28.8 | 70.8 | 120.5 | 176.6 | 53.2 |
| 28.6 to 29.7 | 2.4 | 13.7 | 32.3 | 58.0 | 87.7 | 25.7 |
| 40.0 to 41.1 | 2.6 | 27.0 | 67.4 | 129.9 | 175.2 | 57.9 |
| 41.1 to 42.3 | 6.9 | 43.9 | 125.1 | 226.8 | 315.2 | 98.0 |
| 42.3 to 43.4 | 9.1 | 39.4 | 108.3 | 185.8 | 293.7 | 82.0 |
| 43.4 to 44.6 | 2.6 | 12.7 | 31.0 | 56.2 | 78.5 | 23.0 |

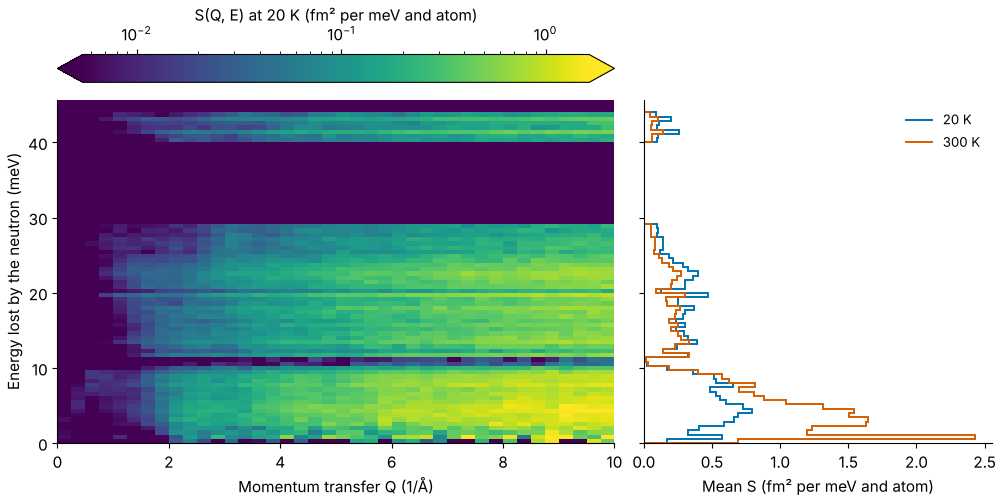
The coherent one-phonon scattering by a powder of S1 at 20 K (left, on a logarithmic scale), and its mean over Q from 2 to 10 1/Å at two temperatures (right). The speckle comes from sampling 100 vectors in each shell of Q.

These are the peaks of the mean spectrum at 20 K. A peak is a bin, 0.57 meV wide, that stands over three combined standard errors above the dip between it and any higher one. The search starts after the first bin that lies wholly above 0.1 THz, and at most the ten highest are listed.

| Energy (meV) | THz | S (fm² per meV and atom) | Standard error of S over ten batches of directions |
| --- | --- | --- | --- |
| 4.3 | 1.04 | 0.7934 | ±0.0241 |
| 7.7 | 1.86 | 0.6548 | ±0.0103 |
| 11.7 | 2.83 | 0.3220 | ±0.0061 |
| 13.4 | 3.25 | 0.3907 | ±0.0080 |
| 15.7 | 3.80 | 0.3024 | ±0.0060 |
| 18.0 | 4.35 | 0.3699 | ±0.0107 |
| 19.7 | 4.77 | 0.4670 | ±0.0098 |
| 22.6 | 5.46 | 0.3985 | ±0.0091 |
| 41.4 | 10.01 | 0.2566 | ±0.0049 |
| 43.1 | 10.43 | 0.2023 | ±0.0024 |

## Limits

As a test, six supercells were drawn from the harmonic phonons' own distribution of displacements, with zero-point motion. This is the rms force that the harmonic constants miss in them, as a share of the whole, at the first of 100, 300 and 600 K where it passes 40%. A large share need not shift an element's mean frequency much.

| T (K) | All atoms of S1 | Cl | Pt | Pb |
| --- | --- | --- | --- | --- |
| 300 | 28% | 29% | 18% | 41% |
| 600 | 44% | 45% | 25% | 57% |

The bars cover the sampling alone. Incoherent scattering, absorption, scattering by several phonons and the modes' widths are left out, as is which Q and E an instrument can reach. With the force constants interpolated between the supercell's own wave vectors, S1 has imaginary modes down to 0.32i THz, which are left out of any sum that meets them. At q = (−1/6, −1/12, 1/12) in the conventional cell's reciprocal axes, interpolation gives 0.32i THz, and a supercell that holds that wave vector gives 0.36 THz. So that mode is an artefact of the interpolation. False softness tends to overstate the atoms' thermal motion, and makes other values that hang on the lowest modes less sure. In S1 44% of the rms force at 600 K isn't harmonic, so its values at that temperature and above are rough. For Pb in S1 41% of the rms force isn't harmonic at 300 K, so that element's motion is rough from there. No separate long-range electric term is added to the phonons, so the splitting of longitudinal from transverse optical modes is missing at Γ and rough near it.
